# Local structure and the atoms' vibrations: Ta4Se3O19, polymorph S1

The nominal charges in Ta4Se3O19 are Ta +5, Se +6 and O -2.

The phonons here are calculated in the learned interatomic potential that was used for the structure search.

Total scattering and X-ray absorption fine structure see distances between atoms, blurred by vibration. Neighbours tend to move together, so the blur is less than their separate motions would give. For two atoms joined by the unit vector d, the mean square relative displacement is σ² = d·U₁·d + d·U₂·d − 2⟨(d·u₁)(d·u₂)⟩, where U is an atom's own mean square displacement and the last term is summed over all the phonons with their phases.

## Polymorph S1

The phonons are the learned potential's, from a supercell of 3042 atoms and a mesh of 10×10×8 wave vectors. Distances are those of its static structure, with no thermal expansion.

### Near contacts

Each row is a set of contacts that symmetry makes equal, in the first shell of its two elements. Two elements are listed if their shortest distance is within 1.25 times the larger of their nearest-neighbour distances. A shell ends at the widest gap in their distances that begins within 1.35 times the shortest. σ² is in Å². The last column is the share of the two atoms' separate motion at 300 K that their moving together removes.

| Pair | Length (Å) | In the primitive cell | σ² at 20 K | σ² at 100 K | σ² at 200 K | σ² at 300 K | σ² at 450 K | σ² at 600 K | Correlation |
| --- | --- | --- | --- | --- | --- | --- | --- | --- | --- |
| O–O | 1.206 | 1 | 0.0013 | 0.0013 | 0.0013 | 0.0013 | 0.0014 | 0.0014 | 98% |
| Se–O | 1.609 | 1 | 0.0013 | 0.0013 | 0.0013 | 0.0014 | 0.0015 | 0.0017 | 88% |
| Se–O | 1.628 | 1 | 0.0014 | 0.0014 | 0.0015 | 0.0015 | 0.0017 | 0.0019 | 84% |
| Se–O | 1.634 | 1 | 0.0015 | 0.0015 | 0.0015 | 0.0015 | 0.0017 | 0.0019 | 84% |
| Se–O | 1.635 | 1 | 0.0014 | 0.0014 | 0.0015 | 0.0015 | 0.0017 | 0.0019 | 87% |
| Se–O | 1.665 | 1 | 0.0016 | 0.0016 | 0.0016 | 0.0017 | 0.0020 | 0.0023 | 92% |
| Se–O | 1.677 | 1 | 0.0016 | 0.0016 | 0.0017 | 0.0018 | 0.0020 | 0.0023 | 93% |
| Se–O | 1.686 | 1 | 0.0016 | 0.0017 | 0.0017 | 0.0019 | 0.0022 | 0.0026 | 88% |
| Se–O | 1.688 | 1 | 0.0017 | 0.0017 | 0.0017 | 0.0019 | 0.0021 | 0.0025 | 86% |
| Se–O | 1.692 | 1 | 0.0017 | 0.0017 | 0.0017 | 0.0018 | 0.0021 | 0.0025 | 89% |
| Se–O | 1.719 | 1 | 0.0018 | 0.0018 | 0.0019 | 0.0021 | 0.0024 | 0.0029 | 86% |
| Ta–O | 1.846 | 1 | 0.0016 | 0.0017 | 0.0018 | 0.0020 | 0.0024 | 0.0029 | 81% |
| Ta–O | 1.884 | 1 | 0.0018 | 0.0019 | 0.0020 | 0.0023 | 0.0029 | 0.0035 | 78% |
| Ta–O | 1.885 | 1 | 0.0018 | 0.0019 | 0.0020 | 0.0023 | 0.0028 | 0.0034 | 78% |
| Ta–O | 1.891 | 1 | 0.0018 | 0.0019 | 0.0021 | 0.0024 | 0.0029 | 0.0036 | 78% |
| Ta–O | 1.907 | 1 | 0.0020 | 0.0021 | 0.0024 | 0.0029 | 0.0037 | 0.0046 | 73% |
| Ta–O | 1.908 | 1 | 0.0019 | 0.0020 | 0.0023 | 0.0028 | 0.0035 | 0.0044 | 72% |
| Ta–O | 1.918 | 1 | 0.0020 | 0.0021 | 0.0025 | 0.0030 | 0.0039 | 0.0049 | 66% |
| Ta–O | 1.923 | 1 | 0.0020 | 0.0022 | 0.0026 | 0.0032 | 0.0041 | 0.0052 | 64% |
| Ta–O | 1.931 | 1 | 0.0020 | 0.0020 | 0.0023 | 0.0027 | 0.0035 | 0.0043 | 76% |
| Ta–O | 1.935 | 1 | 0.0020 | 0.0022 | 0.0026 | 0.0032 | 0.0042 | 0.0053 | 64% |
| Ta–O | 1.944 | 1 | 0.0020 | 0.0021 | 0.0024 | 0.0028 | 0.0035 | 0.0044 | 76% |
| Ta–O | 1.944 | 1 | 0.0021 | 0.0022 | 0.0025 | 0.0029 | 0.0038 | 0.0047 | 74% |
| Ta–O | 1.948 | 1 | 0.0022 | 0.0024 | 0.0030 | 0.0037 | 0.0049 | 0.0062 | 60% |
| Ta–O | 1.952 | 1 | 0.0019 | 0.0020 | 0.0022 | 0.0026 | 0.0033 | 0.0041 | 76% |
| Ta–O | 2.000 | 1 | 0.0022 | 0.0023 | 0.0028 | 0.0034 | 0.0046 | 0.0058 | 68% |
| Ta–O | 2.024 | 1 | 0.0022 | 0.0023 | 0.0028 | 0.0034 | 0.0045 | 0.0056 | 73% |
| Ta–O | 2.044 | 1 | 0.0024 | 0.0025 | 0.0030 | 0.0037 | 0.0050 | 0.0063 | 68% |
| Ta–O | 2.047 | 1 | 0.0024 | 0.0025 | 0.0029 | 0.0036 | 0.0048 | 0.0060 | 69% |
| Ta–O | 2.059 | 1 | 0.0024 | 0.0025 | 0.0029 | 0.0035 | 0.0047 | 0.0059 | 69% |
| Ta–O | 2.059 | 1 | 0.0022 | 0.0023 | 0.0028 | 0.0034 | 0.0045 | 0.0057 | 70% |
| Ta–O | 2.098 | 1 | 0.0026 | 0.0028 | 0.0035 | 0.0045 | 0.0061 | 0.0078 | 63% |
| Ta–O | 2.169 | 1 | 0.0022 | 0.0025 | 0.0035 | 0.0045 | 0.0062 | 0.0080 | 59% |
| Ta–O | 2.182 | 1 | 0.0027 | 0.0030 | 0.0039 | 0.0050 | 0.0068 | 0.0088 | 53% |
| Ta–O | 2.184 | 1 | 0.0027 | 0.0029 | 0.0037 | 0.0047 | 0.0065 | 0.0083 | 55% |

Where a shell is narrow, a measurement sees its thermal σ² and the static variance of its lengths added together. By kind, and split at any gap of over 0.2 Å, these are:

| Pair | Contacts in the primitive cell | Mean length (Å) | Static variance (Å²) | Thermal σ² at 20 K (Å²) | At 300 K | Range of lengths (Å) | Range of σ² at 300 K |
| --- | --- | --- | --- | --- | --- | --- | --- |
| O–O | 1 | 1.206 | 0.0000 | 0.0013 | 0.0013 | 1.206 to 1.206 | 0.0013 to 0.0013 |
| Se–O | 10 | 1.663 | 0.0011 | 0.0016 | 0.0017 | 1.609 to 1.719 | 0.0014 to 0.0021 |
| Ta–O | 24 | 1.987 | 0.0094 | 0.0021 | 0.0033 | 1.846 to 2.184 | 0.0020 to 0.0050 |

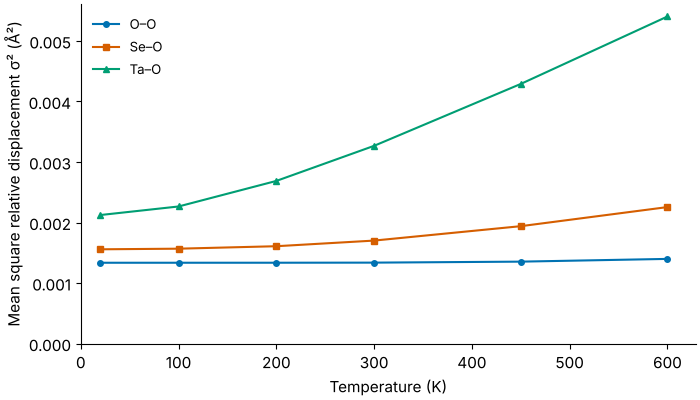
The mean σ² of each kind of near contact in S1. A stiff bond has a small value that rises slowly.

### Pair distribution

Every pair within 13.5 Å adds a Gaussian of variance σ² at its distance. With ρᵢⱼ(r) the pairs of two elements per Å and per atom, each counted from both of its atoms, ρ the atoms per Å³ and w an element's weight, G(r) = Σ wᵢ·wⱼ·ρᵢⱼ(r)/(⟨w⟩²·r) − 4πr·ρ. Here ρ = 1/13.631. For X-rays w is taken as the atomic number, and for neutrons it is the natural element's scattering length in pymatgen's table. At 300 K, in 1/Å²:

| r (Å) | X-rays | neutrons |
| --- | --- | --- |
| 1.20 | −1.01 | −0.51 |
| 1.30 | −1.19 | −1.18 |
| 1.40 | −1.29 | −1.29 |
| 1.50 | −1.37 | −1.37 |
| 1.60 | −0.28 | 0.84 |
| 1.70 | 0.04 | 1.54 |
| 1.80 | −0.73 | −0.84 |
| 1.90 | 3.20 | 2.12 |
| 2.00 | 1.67 | 0.90 |
| 2.10 | 0.00 | −0.42 |
| 2.20 | −1.12 | −1.32 |
| 2.30 | −1.95 | −1.96 |
| 2.40 | −2.16 | −1.94 |
| 2.50 | −2.09 | −1.03 |
| 2.60 | −1.86 | 0.78 |
| 2.70 | −1.74 | 1.81 |
| 2.80 | −1.84 | 1.46 |
| 2.90 | −2.00 | 0.55 |
| 3.00 | −2.16 | −0.40 |
| 3.10 | −2.28 | −0.96 |
| 3.20 | −2.26 | −1.21 |
| 3.30 | −1.34 | −1.01 |
| 3.40 | 1.44 | −0.31 |
| 3.50 | 2.67 | 0.01 |
| 3.60 | 3.73 | −0.09 |
| 3.70 | 7.20 | 0.31 |
| 3.80 | 3.86 | 0.51 |
| 3.90 | 0.53 | 0.76 |
| 4.00 | −0.54 | 0.83 |
| 4.10 | 0.08 | 0.45 |
| 4.20 | −0.39 | −0.13 |
| 4.30 | −0.89 | −0.20 |
| 4.40 | −0.66 | 0.09 |
| 4.50 | −0.48 | 0.32 |
| 4.60 | −0.61 | 0.38 |
| 4.70 | −1.26 | 0.03 |
| 4.80 | −1.78 | −0.53 |
| 4.90 | −0.36 | −0.26 |
| 5.00 | 1.10 | 0.39 |
| 5.10 | 1.05 | 0.69 |
| 5.20 | 0.22 | 0.45 |
| 5.30 | −0.37 | 0.06 |
| 5.40 | −0.75 | 0.01 |
| 5.50 | −0.48 | 0.23 |
| 5.60 | −0.28 | 0.18 |
| 5.70 | −0.05 | −0.19 |
| 5.80 | −0.19 | −0.65 |
| 5.90 | −1.06 | −1.01 |
| 6.00 | −0.60 | −1.13 |
| 6.10 | 0.10 | −1.05 |
| 6.20 | 0.13 | −0.68 |
| 6.30 | −0.21 | −0.20 |
| 6.40 | −0.84 | 0.13 |
| 6.50 | −0.62 | 0.28 |
| 6.60 | −0.41 | 0.25 |
| 6.70 | −0.49 | 0.13 |
| 6.80 | −0.57 | 0.09 |
| 6.90 | −0.23 | 0.05 |
| 7.00 | 1.59 | 0.47 |
| 7.10 | 2.94 | 0.84 |
| 7.20 | −0.12 | 0.01 |
| 7.30 | −1.35 | −0.30 |
| 7.40 | 0.52 | 0.36 |
| 7.50 | 1.78 | 0.66 |
| 7.60 | 0.31 | 0.25 |
| 7.70 | 0.85 | 0.39 |
| 7.80 | 0.71 | 0.55 |
| 7.90 | −0.10 | 0.41 |
| 8.00 | −0.92 | 0.07 |

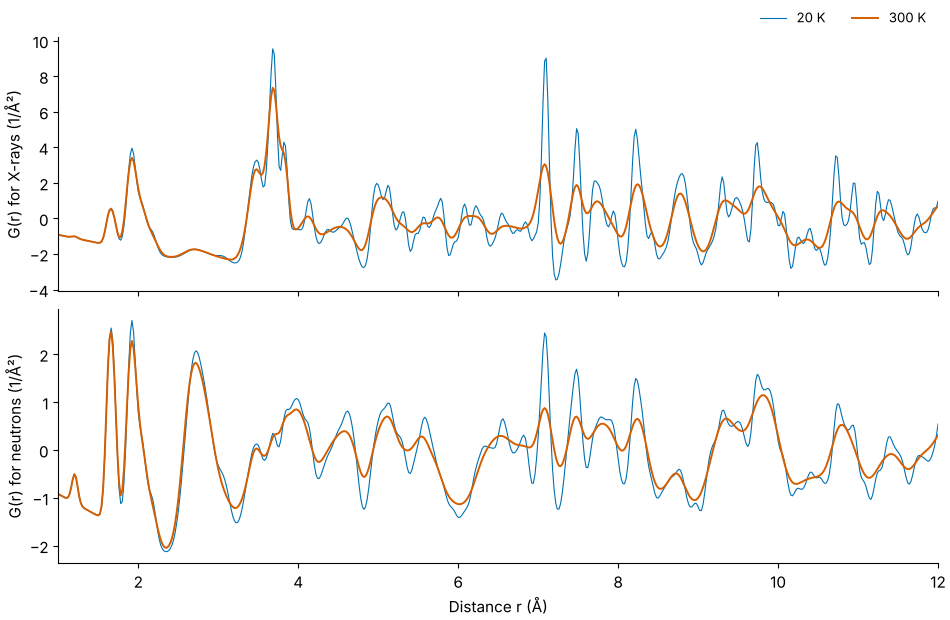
The reduced pair distribution function of S1 at 20 and 300 K, weighted for X-rays and for neutrons. The peaks' widths come from harmonic vibration alone, with no instrument's blur.

### Kinetic energies and isotopes

An atom's kinetic energy K is half of its share of every mode's energy, and its mean force constant is its mass times its mean square angular frequency. K exceeds the classical 3kT/2 by an amount that, when hot, goes as the force constant over the mass, so among one element's sites the stiffest draws the heavy isotopes most. Modes too soft to count elsewhere are given their classical energy here. For a nominal isotope one unit heavier than the element's mean mass m, whether or not it has one, ln β = (K/kT − 3/2)/(m + 1), to first order in the mass. For the first site below at 300 K that is (58.103/25.852 − 1.5)/(16.00 + 1) = 43.98×10⁻³. Between two phases at equilibrium the difference of their 1000 ln β is the vibrational part of the fractionation, per thousand. In the heaviest elements the nucleus's size matters more.

| Element | Atoms | Nearest neighbour (Å) | K at 20 K (meV) | K at 300 K | K at 600 K | Force constant (N/m) | 1000 ln β at 300 K | At 600 K |
| --- | --- | --- | --- | --- | --- | --- | --- | --- |
| O | 1 | 1.634 | 44.946 | 58.103 | 88.607 | 297 | 43.98 | 12.57 |
| O | 1 | 1.918 | 40.716 | 54.591 | 86.457 | 238 | 35.98 | 10.13 |
| O | 1 | 1.609 | 43.254 | 58.334 | 89.105 | 316 | 44.50 | 13.14 |
| O | 1 | 1.686 | 41.377 | 55.916 | 87.330 | 262 | 39.00 | 11.12 |
| O | 1 | 1.923 | 40.208 | 54.321 | 86.283 | 233 | 35.37 | 9.93 |
| O | 1 | 1.719 | 41.612 | 55.858 | 87.225 | 258 | 38.87 | 11.00 |
| O | 1 | 1.665 | 42.217 | 56.372 | 87.567 | 268 | 40.04 | 11.39 |
| O | 1 | 1.692 | 43.167 | 56.671 | 87.649 | 269 | 40.72 | 11.48 |
| O | 1 | 1.846 | 42.710 | 55.796 | 87.148 | 256 | 38.73 | 10.91 |
| O | 1 | 1.885 | 42.862 | 55.644 | 86.986 | 251 | 38.38 | 10.73 |
| O | 1 | 1.635 | 44.902 | 58.507 | 88.962 | 308 | 44.90 | 12.98 |
| O | 1 | 1.206 | 36.698 | 58.579 | 91.140 | 415 | 45.06 | 15.46 |
| O | 1 | 1.677 | 44.172 | 57.530 | 88.181 | 284 | 42.67 | 12.09 |
| O | 1 | 1.628 | 46.574 | 59.008 | 89.134 | 311 | 46.03 | 13.17 |
| O | 1 | 1.688 | 42.400 | 56.164 | 87.380 | 262 | 39.56 | 11.18 |
| O | 1 | 1.206 | 34.759 | 57.954 | 90.798 | 406 | 43.63 | 15.07 |
| O | 1 | 1.884 | 42.418 | 55.776 | 87.117 | 255 | 38.68 | 10.88 |
| O | 1 | 1.891 | 41.910 | 55.237 | 86.781 | 246 | 37.45 | 10.50 |
| O | 1 | 1.907 | 43.137 | 56.109 | 87.302 | 260 | 39.44 | 11.09 |
| Se | 1 | 1.677 | 25.561 | 47.129 | 82.180 | 604 | 4.04 | 1.12 |
| Se | 1 | 1.665 | 25.227 | 46.758 | 81.953 | 573 | 3.86 | 1.06 |
| Se | 1 | 1.609 | 34.183 | 52.129 | 85.197 | 1014 | 6.46 | 1.85 |
| Ta | 1 | 1.908 | 17.483 | 42.352 | 79.426 | 547 | 0.76 | 0.20 |
| Ta | 1 | 1.885 | 17.122 | 42.218 | 79.357 | 526 | 0.73 | 0.19 |
| Ta | 1 | 1.891 | 16.875 | 42.232 | 79.366 | 529 | 0.73 | 0.19 |
| Ta | 1 | 1.846 | 17.193 | 42.433 | 79.486 | 566 | 0.78 | 0.21 |

## Limits

As a test, six supercells were drawn from the harmonic phonons' own distribution of displacements, with zero-point motion. This is the rms force that the harmonic constants miss in them, as a share of the whole, at the first of 100, 300 and 600 K where it passes 40%. The test's supercell is smaller than the phonons', and has harmonic constants of its own. A large share need not shift an element's mean frequency much.

| T (K) | All atoms of S1 | O | Se | Ta |
| --- | --- | --- | --- | --- |
| 300 | 45% | 52% | 26% | 26% |

The motion is harmonic, so the peaks are symmetric. These values have no error bar of their own. With the force constants interpolated between the supercell's own wave vectors, S1 has imaginary modes down to 0.67i THz, which are left out of any sum that meets them. At q = (−1/14, −1/14, 1/14) in the conventional cell's reciprocal axes, interpolation gives 0.67i THz, and a supercell that holds that wave vector gives 0.44 THz. So that mode is an artefact of the interpolation. False softness tends to overstate the atoms' thermal motion, and makes other values that hang on the lowest modes less sure. The potential has no spins, so magnetic order, its heat capacity and its coupling to the lattice are left out. In S1 45% of the rms force at 300 K isn't harmonic, so its values at that temperature and above are rough. No separate long-range electric term is added to the phonons, so the splitting of longitudinal from transverse optical modes is missing at Γ and rough near it.
